# Raman spectra of a single crystal: Pd2SCl6, polymorph S2

The nominal charges in Pd2SCl6 are Pd +4, S -2 and Cl -1.

The modes are from r²SCAN+rVV10, and the response to a field from r²SCAN, in our DFT code.

A single crystal shows a mode's Raman tensor entry by entry. With the laser polarised along i and the analyser along j, a line's area goes as the square of the entry ij, summed over a degenerate mode's partners, times (ν₀ − ν)⁴ (n + 1)/ν, as in a powder. The tensors are those calculated for the Raman spectrum, in the Cartesian axes of the relaxed cell, and are printed in its log.

The largest area is that of the mode at 451 cm⁻¹ (Ag) in the geometry zz, where the squared entry is 345.4835 Å⁴/amu. With that as 100, at 532 nm and 300 K, the areas are:

| cm⁻¹ | Symmetry | xx | yy | zz | yz | xz | xy |
| --- | --- | --- | --- | --- | --- | --- | --- |
| 35.9 | Ag | 20.3 | 7.1 | 8.5 | 21.7 | 0.2 | 3.4 |
| 37.6 | Ag | 2.4 | 19.7 | 16.0 | 0.2 | 0.1 | 1.5 |
| 46.9 | Ag | 3.1 | 0.2 | 0.6 | 19.2 | 2.2 | 1.9 |
| 61.5 | Ag | 2.4 | 1.2 | 20.9 | 0.0 | 0.6 | 7.5 |
| 72.2 | Ag | 0.0 | 6.6 | 4.5 | 1.0 | 0.6 | 0.0 |
| 87.4 | Ag | 3.6 | 1.8 | 21.4 | 0.1 | 0.0 | 5.8 |
| 98.1 | Ag | 3.0 | 5.1 | 12.1 | 0.0 | 3.5 | 0.2 |
| 118.1 | Ag | 0.2 | 1.4 | 5.0 | 0.0 | 3.2 | 0.5 |
| 127.7 | Ag | 7.8 | 3.6 | 12.6 | 0.3 | 0.1 | 0.3 |
| 138.4 | Ag | 7.6 | 0.2 | 0.2 | 0.2 | 1.9 | 0.8 |
| 147.2 | Ag | 0.1 | 1.5 | 0.5 | 1.3 | 2.9 | 3.2 |
| 163.2 | Ag | 0.5 | 3.7 | 19.9 | 2.7 | 5.7 | 0.3 |
| 167.5 | Ag | 0.1 | 3.1 | 1.1 | 1.4 | 0.4 | 0.1 |
| 223.0 | Ag | 6.1 | 10.8 | 37.9 | 2.7 | 7.9 | 1.4 |
| 235.9 | Ag | 1.4 | 2.2 | 1.6 | 0.0 | 0.1 | 0.0 |
| 270.4 | Ag | 0.1 | 6.7 | 5.8 | 0.1 | 0.9 | 0.2 |
| 272.9 | Ag | 18.9 | 1.8 | 2.3 | 0.2 | 0.8 | 1.4 |
| 284.2 | Ag | 11.5 | 0.1 | 8.9 | 0.1 | 0.2 | 0.0 |
| 301.9 | Ag | 0.1 | 2.5 | 6.3 | 0.4 | 0.0 | 0.0 |
| 309.5 | Ag | 4.1 | 0.4 | 0.5 | 0.0 | 0.0 | 1.4 |
| 328.7 | Ag | 0.7 | 0.2 | 0.3 | 0.2 | 0.8 | 1.0 |
| 363.7 | Ag | 11.3 | 12.1 | 9.0 | 0.3 | 0.0 | 0.8 |
| 451.2 | Ag | 2.1 | 1.5 | 100.0 | 9.6 | 5.8 | 0.7 |
| 475.2 | Ag | 13.3 | 1.4 | 0.7 | 0.1 | 0.0 | 0.4 |

The Raman tensors are static ones, which hold for a laser well below the crystal's electronic transitions. On its k-mesh, r²SCAN+rVV10 gives a gap of 1.34 eV and a smallest direct gap of 1.39 eV. The r²SCAN run for the field gives a gap of 1.35 eV on its own mesh. HSE06 gives 2.54 eV, on the mesh of its run in a field. The laser's 2.33 eV lies within the range of these gaps, so the light may be absorbed, and the scattering may be resonant or nearly so.

These gaps are only a guide to where absorption starts, since semilocal functionals tend to make gaps too small, a k-mesh can miss the band edges, and excitons are left out. The modes' frequencies and symmetries don't depend on the laser, but the strengths are those of scattering far from resonance, and a spectrum measured with this laser may have different ones.

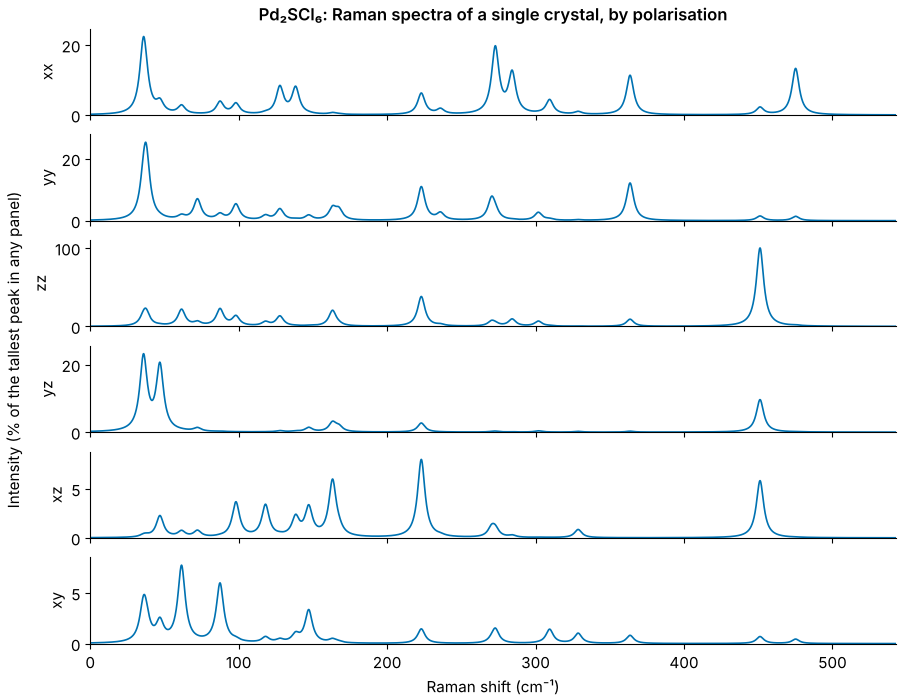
The Raman spectra of a single crystal of polymorph S2 of Pd2SCl6 at 532 nm and 300 K, with resonance left out. Each panel's two letters are the Cartesian axes along which the incoming and the scattered light are polarised, and each has its own scale. Lines are drawn 6 cm⁻¹ wide.
